# The search for the structures of KY6AgAuBr21

The nominal charges in KY6AgAuBr21 are K +1, Y +3, Ag +1, Au +1 and Br -1. A search relaxed 33675 starts, in cells of up to 60 atoms, and found 3326 distinct states, numbered from the lowest. These energies come from a learned interatomic potential, not from DFT, and are for static structures at zero pressure. They are in meV per atom above the lowest state. A structure is given by its space group, its conventional cell in Å and degrees, and one atom of each site, with its Wyckoff position and fractional coordinates. Wave vectors and meshes refer to the primitive cell that was calculated, which isn't always the one printed. An atom's neighbours are those within 1.2 times the distance of its nearest, with each distance scaled by the two atoms' covalent radii, and any within the sum of those radii.

## The course of the search

Of the states, 114 lie within 5 meV/atom of the lowest, 405 within 10, 1686 within 25, 1996 within 50 and 3314 within 100. After the first search, 3 more lineages each began from starts of their own, and then all were merged. Before the merger the first search ended at +13.9 meV/atom, and the others at +0.1, +5.2 and +9.6. No start reached the lowest state directly: it came from changing or reordering another, so a lower state may well exist. Within 50 meV/atom of it, starts reached 1993 states, 1360 of them only once and 163 twice. By the Chao1 estimate about 5635 more in that range were missed.

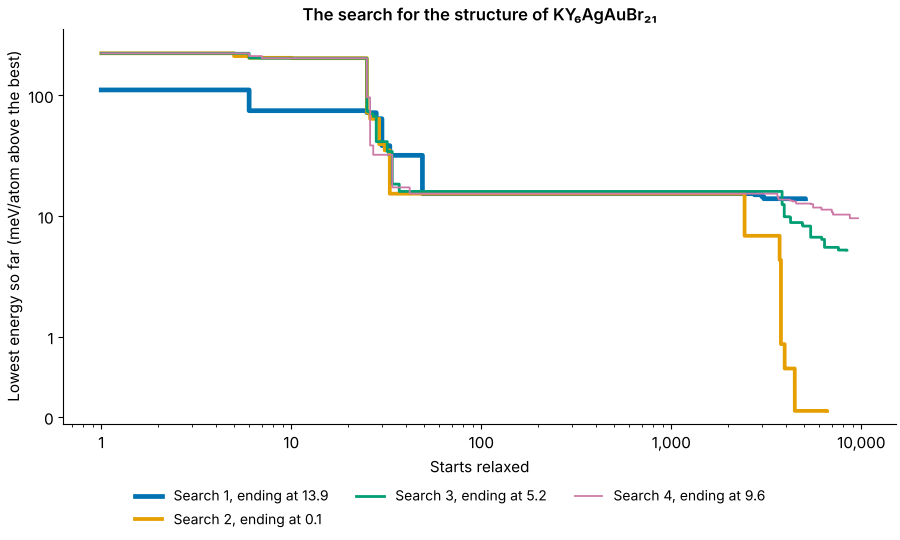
The lowest energy against the number of starts in 4 independent searches, which ended at 13.9, 0.1, 5.2 and 9.6 meV/atom above the lowest state. They were then merged, and 3,960 more starts, not shown, lowered it by 0.1 meV/atom. The energy axis is linear up to 1 meV/atom and logarithmic above.

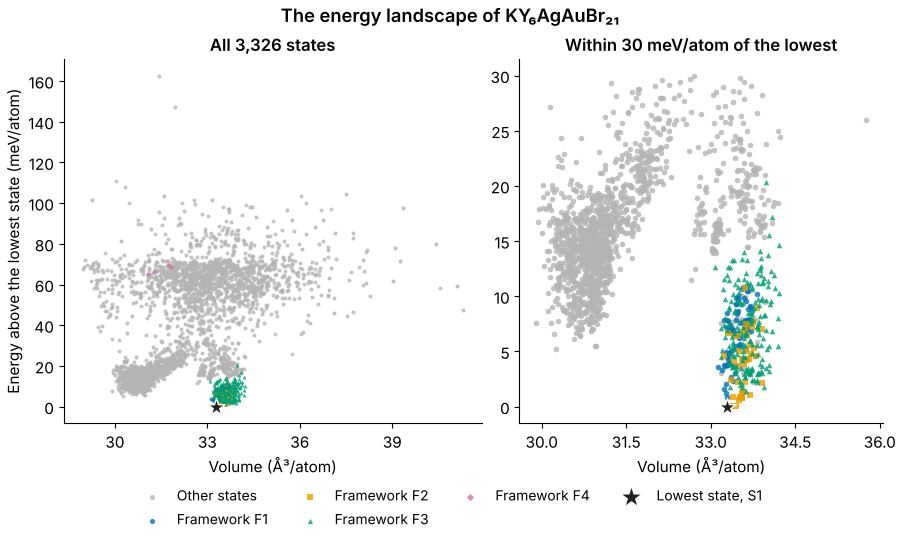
The energy and volume of the 3,326 states that the search relaxed fully, of which 1,758 lie within 30 meV/atom of the lowest. The lowest, S1, has space group P-1 and 33.28 Å³/atom. Only the lower starts were followed to the end, so high states are under-counted. A framework's colour marks any state that loosely matches its geometry, in a cell of any size.

## The low-lying structures

S1, with 60 atoms in the cell that was calculated:
P-1; a 11.032, b 12.123, c 15.649, α 81.3, β 83.6, γ 75.5
K 2i 0.102 0.911 0.896
Y 2i 0.219 0.870 0.633
Y 2i 0.773 0.805 0.018
Y 2i 0.350 0.756 0.399
Y 2i 0.629 0.895 0.266
Y 2i 0.206 0.514 0.312
Y 2i 0.360 0.437 0.070
Ag 2i 0.943 0.721 0.768
Au 2i 0.886 0.465 0.335
Br 2i 0.774 0.353 0.273
Br 2i 0.969 0.602 0.392
Br 2i 0.012 0.060 0.287
Br 2i 0.194 0.292 0.358
Br 2i 0.734 0.586 0.082
Br 2i 0.867 0.817 0.178
Br 2i 0.356 0.874 0.775
Br 2i 0.451 0.771 0.551
Br 2i 0.654 0.789 0.874
Br 2i 0.542 0.898 0.106
Br 2i 0.254 0.092 0.587
Br 2i 0.118 0.844 0.486
Br 2i 0.383 0.974 0.332
Br 2i 0.595 0.677 0.326
Br 2i 0.808 0.013 0.945
Br 2i 0.004 0.308 0.062
Br 2i 0.774 0.256 0.741
Br 2i 0.877 0.469 0.853
Br 2i 0.325 0.533 0.457
Br 2i 0.445 0.448 0.227
Br 2i 0.392 0.652 0.994
K has 6 Br at 3.11–3.41 Å; Y has 6 Br at 2.71–2.86 Å; Ag has 4 Br at 2.66–3.05 Å; Au has 2 Br at 2.41 Å.
Volume 33.28 Å³/atom. Energy 0.0 meV/atom.
By those neighbours, the K polyhedra share edges with one another and form isolated groups; the Y polyhedra share edges with one another and form chains; no two Ag share an anion; no two Au share an anion. All the bonds between cations and anions together form sheets.

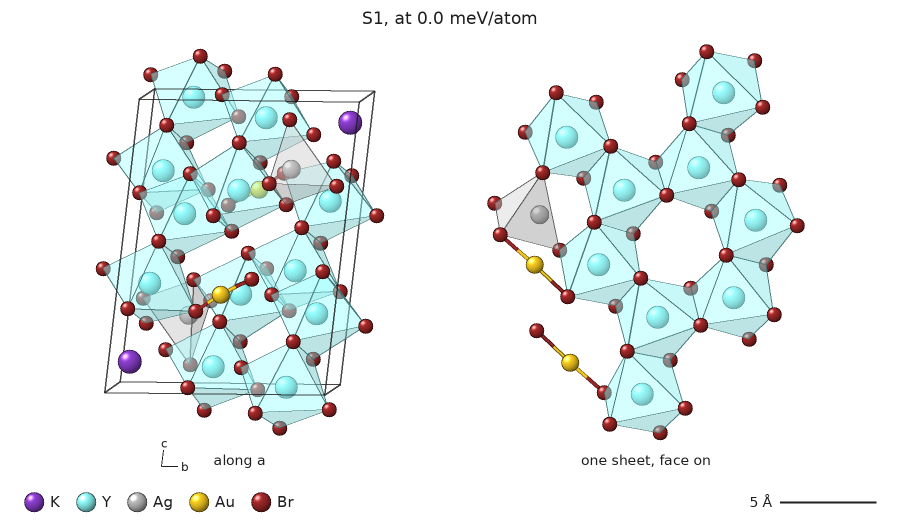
S1, at 0.0 meV/atom, seen along a (left) and as one sheet, face on (right), with its conventional cell outlined. Polyhedra are drawn round Y and Ag, and the bonds of K are left out.

S2, with 60 atoms in the cell that was calculated:
P1; a 10.931, b 12.206, c 15.724, α 82.1, β 83.9, γ 75.1
K 0.104 0.066 0.060
K 0.886 0.261 0.257
Y 0.223 0.358 0.136
Y 0.780 0.303 0.529
Y 0.365 0.257 0.892
Y 0.641 0.400 0.766
Y 0.213 0.692 0.473
Y 0.783 0.642 0.853
Y 0.357 0.600 0.231
Y 0.638 0.725 0.093
Y 0.216 0.011 0.799
Y 0.774 0.966 0.179
Y 0.358 0.928 0.561
Y 0.633 0.066 0.425
Ag 0.966 0.877 0.925
Ag 0.099 0.398 0.364
Au 0.995 0.505 0.511
Au 0.993 0.664 0.657
Br 0.812 0.856 0.808
Br 0.985 0.102 0.878
Br 0.028 0.536 0.787
Br 0.210 0.795 0.860
Br 0.750 0.080 0.572
Br 0.878 0.309 0.681
Br 0.343 0.373 0.285
Br 0.455 0.261 0.051
Br 0.642 0.297 0.388
Br 0.543 0.391 0.611
Br 0.266 0.574 0.079
Br 0.125 0.338 0.983
Br 0.392 0.476 0.834
Br 0.614 0.181 0.827
Br 0.805 0.171 0.103
Br 0.996 0.475 0.212
Br 0.997 0.849 0.101
Br 0.187 0.157 0.217
Br 0.758 0.416 0.908
Br 0.874 0.629 0.015
Br 0.333 0.706 0.616
Br 0.450 0.607 0.388
Br 0.664 0.622 0.709
Br 0.543 0.713 0.939
Br 0.244 0.910 0.414
Br 0.120 0.683 0.315
Br 0.387 0.813 0.161
Br 0.607 0.510 0.168
Br 0.782 0.533 0.469
Br 0.964 0.796 0.528
Br 0.011 0.222 0.443
Br 0.218 0.461 0.533
Br 0.731 0.751 0.245
Br 0.872 0.990 0.334
Br 0.355 0.029 0.937
Br 0.458 0.936 0.712
Br 0.650 0.947 0.038
Br 0.542 0.065 0.268
Br 0.248 0.240 0.749
Br 0.121 0.017 0.641
Br 0.386 0.145 0.493
Br 0.606 0.850 0.487
K has 6 Br at 3.10–3.43 Å; Y has 6 Br at 2.69–2.89 Å; Ag has 3 or 4 Br at 2.67–2.80 Å; Au has 2 Br at 2.40–2.41 Å.
Volume 33.38 Å³/atom. Energy +0.1 meV/atom.
By those neighbours, the K polyhedra share edges with one another and form isolated groups; the Y polyhedra share edges with one another and form chains; no two Ag share an anion; no two Au share an anion. All the bonds between cations and anions together form sheets.

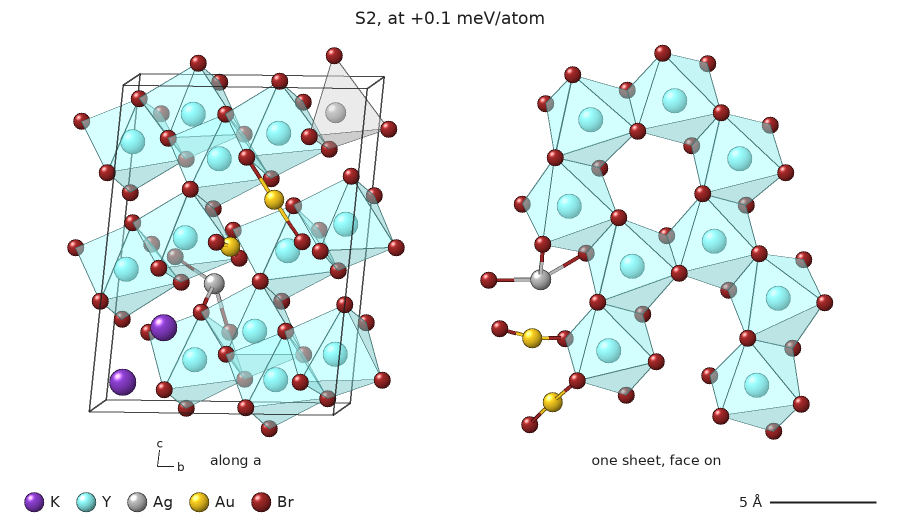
S2, at +0.1 meV/atom, seen along a (left) and as one sheet, face on (right), with its conventional cell outlined. Polyhedra are drawn round Y and Ag where four to nine neighbours enclose it, and the bonds of K are left out.

S3, with 60 atoms in the cell that was calculated:
P1; a 10.815, b 12.157, c 15.908, α 82.9, β 84.8, γ 75.7
K 0.978 0.172 0.288
K 0.015 0.490 0.360
Y 0.219 0.348 0.124
Y 0.775 0.305 0.527
Y 0.368 0.256 0.892
Y 0.639 0.400 0.765
Y 0.229 0.689 0.470
Y 0.783 0.644 0.854
Y 0.362 0.592 0.225
Y 0.641 0.724 0.092
Y 0.208 0.021 0.807
Y 0.781 0.967 0.182
Y 0.356 0.934 0.568
Y 0.630 0.063 0.426
Ag 0.040 0.093 0.054
Ag 0.956 0.493 0.599
Au 0.994 0.831 0.823
Au 0.006 0.678 0.669
Br 0.774 0.870 0.788
Br 0.983 0.107 0.891
Br 0.030 0.537 0.790
Br 0.211 0.792 0.863
Br 0.752 0.081 0.570
Br 0.880 0.305 0.685
Br 0.319 0.373 0.278
Br 0.463 0.276 0.045
Br 0.672 0.283 0.375
Br 0.538 0.381 0.614
Br 0.240 0.576 0.083
Br 0.127 0.349 0.966
Br 0.391 0.477 0.831
Br 0.619 0.181 0.827
Br 0.800 0.185 0.134
Br 0.973 0.416 0.187
Br 0.017 0.877 0.115
Br 0.215 0.122 0.159
Br 0.759 0.420 0.907
Br 0.881 0.648 0.008
Br 0.341 0.707 0.615
Br 0.459 0.596 0.382
Br 0.668 0.620 0.709
Br 0.544 0.717 0.937
Br 0.248 0.915 0.419
Br 0.131 0.703 0.310
Br 0.393 0.806 0.160
Br 0.606 0.508 0.156
Br 0.773 0.534 0.487
Br 0.980 0.794 0.535
Br 0.021 0.244 0.464
Br 0.191 0.475 0.522
Br 0.752 0.741 0.238
Br 0.866 0.957 0.348
Br 0.349 0.033 0.942
Br 0.451 0.936 0.722
Br 0.655 0.948 0.042
Br 0.540 0.053 0.271
Br 0.249 0.239 0.748
Br 0.116 0.014 0.649
Br 0.388 0.149 0.500
Br 0.602 0.851 0.498
K has 6 Br at 3.09–3.48 Å; Y has 6 Br at 2.69–2.88 Å; Ag has 3 or 4 Br at 2.69–2.81 Å; Au has 2 Br at 2.40–2.41 Å.
Volume 33.45 Å³/atom. Energy +0.1 meV/atom.
By those neighbours, the K polyhedra share edges with one another and form isolated groups; the Y polyhedra share edges with one another and form chains; no two Ag share an anion; no two Au share an anion. All the bonds between cations and anions together form sheets.

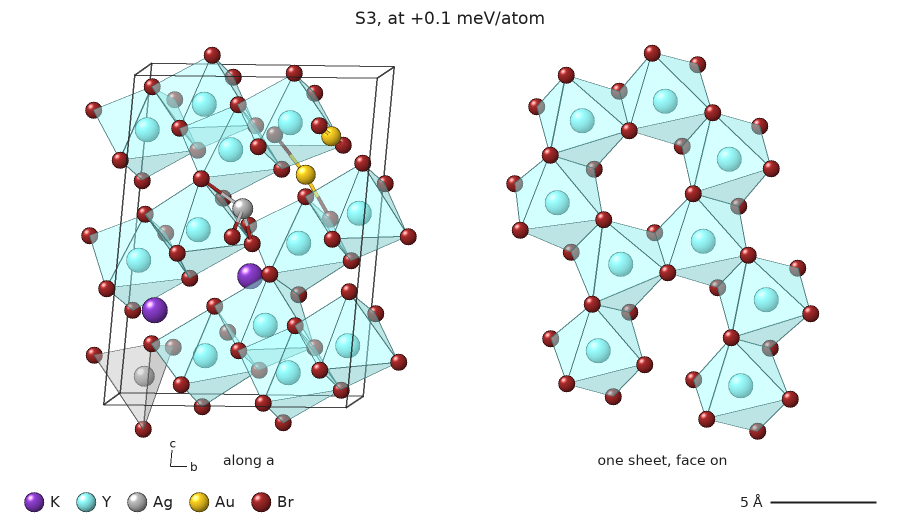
S3, at +0.1 meV/atom, seen along a (left) and as one sheet, face on (right), with its conventional cell outlined. Polyhedra are drawn round Y and Ag where four to nine neighbours enclose it, and the bonds of K are left out.

S4, with 60 atoms in the cell that was calculated:
P1; a 10.888, b 12.199, c 15.828, α 82.5, β 83.8, γ 75.3
K 0.949 0.862 0.938
K 0.084 0.094 0.054
Y 0.222 0.349 0.143
Y 0.787 0.303 0.522
Y 0.370 0.256 0.897
Y 0.644 0.390 0.762
Y 0.213 0.683 0.482
Y 0.770 0.635 0.854
Y 0.358 0.595 0.238
Y 0.637 0.723 0.101
Y 0.225 0.016 0.797
Y 0.783 0.964 0.196
Y 0.359 0.927 0.561
Y 0.636 0.067 0.431
Ag 0.944 0.213 0.270
Ag 0.086 0.420 0.362
Au 0.997 0.501 0.520
Au 0.990 0.658 0.664
Br 0.790 0.843 0.790
Br 0.990 0.107 0.871
Br 0.020 0.531 0.794
Br 0.224 0.800 0.852
Br 0.756 0.084 0.573
Br 0.883 0.308 0.676
Br 0.339 0.368 0.291
Br 0.459 0.263 0.056
Br 0.664 0.289 0.378
Br 0.548 0.384 0.606
Br 0.248 0.572 0.093
Br 0.130 0.344 0.985
Br 0.397 0.472 0.833
Br 0.616 0.174 0.827
Br 0.807 0.183 0.146
Br 0.978 0.438 0.213
Br 0.018 0.865 0.129
Br 0.203 0.137 0.214
Br 0.750 0.408 0.908
Br 0.870 0.628 0.015
Br 0.334 0.706 0.620
Br 0.450 0.599 0.394
Br 0.658 0.613 0.710
Br 0.538 0.714 0.949
Br 0.244 0.900 0.418
Br 0.117 0.666 0.326
Br 0.389 0.809 0.172
Br 0.605 0.510 0.170
Br 0.787 0.535 0.470
Br 0.965 0.790 0.537
Br 0.019 0.223 0.432
Br 0.221 0.454 0.544
Br 0.744 0.743 0.248
Br 0.878 0.975 0.352
Br 0.353 0.031 0.943
Br 0.464 0.943 0.708
Br 0.666 0.946 0.049
Br 0.543 0.055 0.277
Br 0.256 0.243 0.753
Br 0.124 0.023 0.641
Br 0.386 0.145 0.494
Br 0.608 0.849 0.490
K has 6 Br at 3.11–3.36 Å; Y has 6 Br at 2.67–2.86 Å; Ag has 4 or 5 Br at 2.70–3.24 Å (uncounted ones from 3.30); Au has 2 Br at 2.40–2.42 Å.
Volume 33.50 Å³/atom. Energy +0.6 meV/atom.
By those neighbours, the K polyhedra share edges with one another and form isolated groups; the Y polyhedra share edges with one another and form chains; the Ag polyhedra share edges with one another and form isolated groups; no two Au share an anion. All the bonds between cations and anions together form sheets.

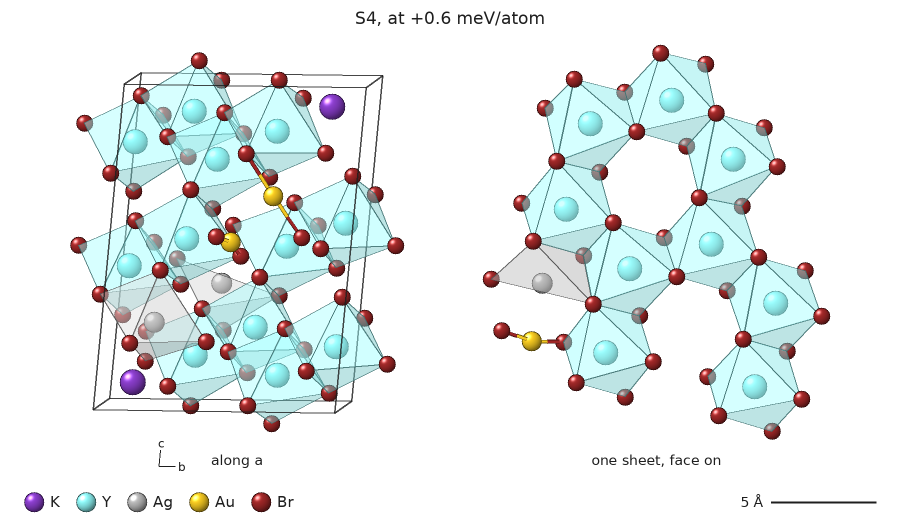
S4, at +0.6 meV/atom, seen along a (left) and as one sheet, face on (right), with its conventional cell outlined. Polyhedra are drawn round Y and Ag, and the bonds of K are left out.

S5, with 60 atoms in the cell that was calculated:
P1; a 10.810, b 12.104, c 16.031, α 82.5, β 84.3, γ 76.1
K 0.056 0.770 0.703
K 0.985 0.838 0.958
Y 0.224 0.350 0.141
Y 0.782 0.317 0.522
Y 0.357 0.262 0.897
Y 0.634 0.397 0.759
Y 0.209 0.697 0.458
Y 0.776 0.630 0.857
Y 0.360 0.603 0.226
Y 0.641 0.736 0.095
Y 0.234 0.018 0.798
Y 0.790 0.989 0.183
Y 0.368 0.934 0.555
Y 0.642 0.075 0.423
Ag 0.014 0.141 0.023
Ag 0.959 0.185 0.246
Au 0.007 0.346 0.343
Au 0.991 0.506 0.484
Br 0.796 0.849 0.812
Br 0.988 0.092 0.868
Br 0.011 0.538 0.795
Br 0.237 0.794 0.843
Br 0.754 0.091 0.568
Br 0.874 0.318 0.677
Br 0.341 0.378 0.280
Br 0.456 0.273 0.050
Br 0.672 0.298 0.374
Br 0.541 0.389 0.604
Br 0.247 0.577 0.082
Br 0.116 0.335 0.989
Br 0.385 0.477 0.829
Br 0.601 0.180 0.825
Br 0.795 0.216 0.126
Br 0.979 0.460 0.208
Br 0.040 0.931 0.121
Br 0.208 0.135 0.202
Br 0.737 0.407 0.908
Br 0.872 0.620 0.019
Br 0.340 0.709 0.600
Br 0.453 0.612 0.379
Br 0.649 0.623 0.715
Br 0.541 0.719 0.948
Br 0.249 0.920 0.412
Br 0.120 0.692 0.301
Br 0.397 0.820 0.165
Br 0.611 0.521 0.165
Br 0.770 0.544 0.456
Br 0.971 0.776 0.522
Br 0.031 0.207 0.465
Br 0.211 0.468 0.519
Br 0.769 0.763 0.233
Br 0.886 0.996 0.340
Br 0.341 0.036 0.946
Br 0.469 0.951 0.704
Br 0.685 0.956 0.038
Br 0.553 0.068 0.267
Br 0.242 0.248 0.754
Br 0.131 0.019 0.642
Br 0.394 0.153 0.489
Br 0.613 0.857 0.483
K has 6 Br at 3.11–3.41 Å; Y has 6 Br at 2.67–2.87 Å; Ag has 3 or 4 Br at 2.65–2.80 Å; Au has 2 Br at 2.40–2.42 Å.
Volume 33.56 Å³/atom. Energy +0.7 meV/atom.
By those neighbours, the K polyhedra share edges with one another and form isolated groups; the Y polyhedra share edges with one another and form chains; the Ag polyhedra share corners with one another and form isolated groups; no two Au share an anion. All the bonds between cations and anions together form sheets.

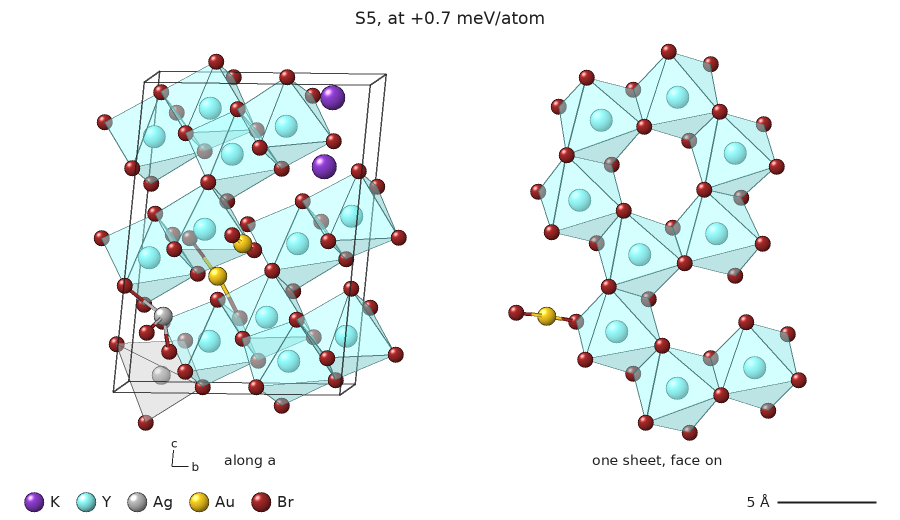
S5, at +0.7 meV/atom, seen along a (left) and as one sheet, face on (right), with its conventional cell outlined. Polyhedra are drawn round Y and Ag where four to nine neighbours enclose it, and the bonds of K are left out.

S6, with 60 atoms in the cell that was calculated:
P1; a 10.809, b 12.134, c 15.997, α 82.8, β 84.4, γ 75.9
K 0.052 0.777 0.705
K 0.979 0.845 0.957
Y 0.226 0.350 0.139
Y 0.785 0.313 0.524
Y 0.364 0.262 0.898
Y 0.639 0.396 0.762
Y 0.211 0.692 0.462
Y 0.778 0.631 0.858
Y 0.363 0.597 0.230
Y 0.643 0.732 0.099
Y 0.237 0.018 0.802
Y 0.792 0.983 0.186
Y 0.368 0.931 0.559
Y 0.643 0.071 0.426
Ag 0.045 0.128 0.039
Ag 0.955 0.180 0.255
Au 0.010 0.344 0.344
Au 0.995 0.501 0.486
Br 0.792 0.851 0.814
Br 0.998 0.098 0.880
Br 0.014 0.542 0.794
Br 0.236 0.796 0.846
Br 0.756 0.088 0.571
Br 0.879 0.315 0.679
Br 0.342 0.372 0.281
Br 0.460 0.271 0.052
Br 0.675 0.293 0.376
Br 0.545 0.387 0.606
Br 0.251 0.575 0.084
Br 0.122 0.340 0.986
Br 0.390 0.477 0.831
Br 0.609 0.179 0.826
Br 0.804 0.206 0.127
Br 0.981 0.457 0.209
Br 0.041 0.914 0.127
Br 0.200 0.133 0.192
Br 0.744 0.408 0.910
Br 0.875 0.622 0.020
Br 0.339 0.707 0.605
Br 0.455 0.606 0.383
Br 0.653 0.621 0.716
Br 0.542 0.716 0.951
Br 0.249 0.915 0.415
Br 0.123 0.683 0.306
Br 0.398 0.814 0.169
Br 0.614 0.516 0.167
Br 0.774 0.538 0.456
Br 0.972 0.770 0.525
Br 0.033 0.203 0.465
Br 0.214 0.463 0.523
Br 0.767 0.759 0.238
Br 0.888 0.989 0.344
Br 0.350 0.036 0.948
Br 0.471 0.948 0.707
Br 0.682 0.952 0.042
Br 0.553 0.065 0.270
Br 0.250 0.246 0.754
Br 0.132 0.020 0.646
Br 0.395 0.149 0.492
Br 0.614 0.853 0.485
K has 6 Br at 3.11–3.38 Å; Y has 6 Br at 2.67–2.86 Å; Ag has 3 or 5 Br at 2.68–3.11 Å; Au has 2 Br at 2.40–2.42 Å.
Volume 33.56 Å³/atom. Energy +0.8 meV/atom.
By those neighbours, the K polyhedra share edges with one another and form isolated groups; the Y polyhedra share edges with one another and form chains; the Ag polyhedra share edges with one another and form isolated groups; no two Au share an anion. All the bonds between cations and anions together form sheets.

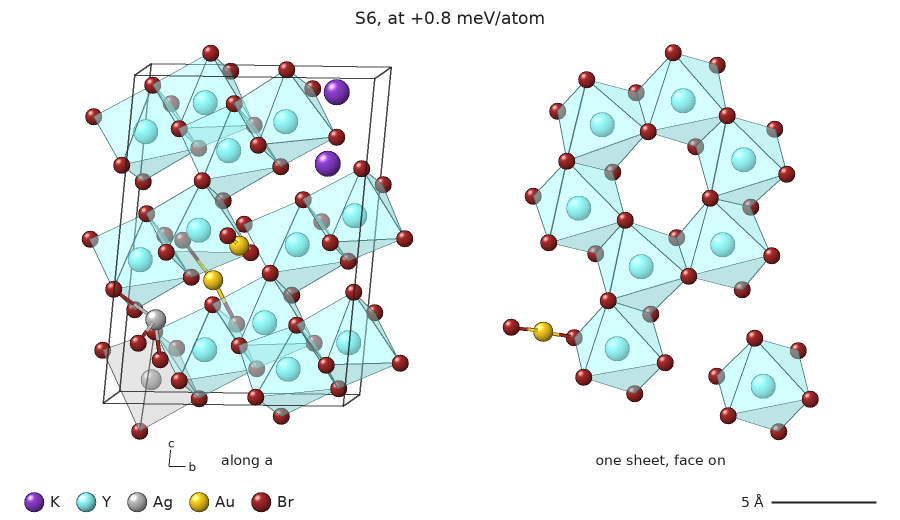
S6, at +0.8 meV/atom, seen along a (left) and as one sheet, face on (right), with its conventional cell outlined. Polyhedra are drawn round Y and Ag where four to nine neighbours enclose it, and the bonds of K are left out.

S7, with 60 atoms in the cell that was calculated:
P1; a 10.859, b 12.200, c 15.826, α 82.3, β 83.7, γ 75.3
K 0.097 0.064 0.051
K 0.906 0.238 0.265
Y 0.225 0.352 0.138
Y 0.782 0.307 0.520
Y 0.367 0.257 0.893
Y 0.643 0.398 0.763
Y 0.214 0.682 0.471
Y 0.787 0.641 0.855
Y 0.353 0.597 0.228
Y 0.636 0.725 0.094
Y 0.212 0.023 0.793
Y 0.777 0.961 0.182
Y 0.357 0.923 0.557
Y 0.633 0.063 0.426
Ag 0.057 0.437 0.378
Ag 0.925 0.521 0.593
Au 0.993 0.832 0.821
Au 0.007 0.676 0.675
Br 0.773 0.867 0.790
Br 0.983 0.102 0.870
Br 0.037 0.533 0.797
Br 0.211 0.795 0.856
Br 0.749 0.085 0.570
Br 0.884 0.311 0.676
Br 0.339 0.373 0.284
Br 0.460 0.262 0.049
Br 0.646 0.293 0.382
Br 0.546 0.395 0.608
Br 0.261 0.570 0.078
Br 0.127 0.334 0.982
Br 0.395 0.476 0.833
Br 0.617 0.182 0.824
Br 0.803 0.169 0.110
Br 0.994 0.464 0.213
Br 0.004 0.847 0.118
Br 0.199 0.143 0.207
Br 0.760 0.417 0.905
Br 0.876 0.639 0.012
Br 0.333 0.700 0.613
Br 0.450 0.601 0.385
Br 0.678 0.619 0.706
Br 0.544 0.712 0.937
Br 0.242 0.903 0.414
Br 0.115 0.681 0.315
Br 0.382 0.810 0.158
Br 0.604 0.510 0.163
Br 0.798 0.527 0.456
Br 0.970 0.792 0.541
Br 0.019 0.225 0.445
Br 0.175 0.466 0.521
Br 0.725 0.747 0.245
Br 0.872 0.979 0.340
Br 0.356 0.028 0.931
Br 0.454 0.931 0.710
Br 0.652 0.946 0.040
Br 0.541 0.060 0.271
Br 0.254 0.243 0.746
Br 0.119 0.015 0.638
Br 0.385 0.141 0.495
Br 0.607 0.845 0.488
K has 6 Br at 3.08–3.42 Å; Y has 6 Br at 2.66–2.87 Å; Ag has 4 or 6 Br at 2.68–3.21 Å; Au has 2 Br at 2.41–2.42 Å.
Volume 33.40 Å³/atom. Energy +0.8 meV/atom.
By those neighbours, the K polyhedra share edges with one another and form isolated groups; the Y polyhedra share edges with one another and form chains; the Ag polyhedra share edges with one another and form isolated groups; no two Au share an anion. All the bonds between cations and anions together form sheets.

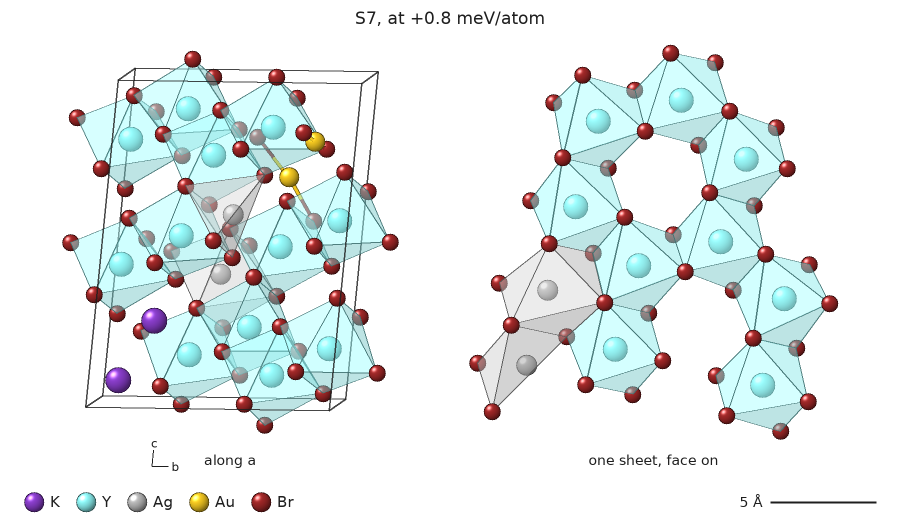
S7, at +0.8 meV/atom, seen along a (left) and as one sheet, face on (right), with its conventional cell outlined. Polyhedra are drawn round Y and Ag, and the bonds of K are left out.

S8, with 60 atoms in the cell that was calculated:
P1; a 10.970, b 12.144, c 15.684, α 81.7, β 83.7, γ 75.6
K 0.907 0.248 0.260
K 0.928 0.545 0.605
Y 0.229 0.361 0.132
Y 0.777 0.297 0.519
Y 0.346 0.246 0.897
Y 0.626 0.386 0.763
Y 0.223 0.686 0.464
Y 0.785 0.621 0.857
Y 0.374 0.594 0.227
Y 0.654 0.729 0.092
Y 0.207 0.000 0.805
Y 0.794 0.977 0.172
Y 0.362 0.922 0.562
Y 0.641 0.052 0.422
Ag 0.050 0.431 0.386
Ag 0.059 0.773 0.721
Au 0.886 0.955 0.827
Au 0.117 0.019 0.148
Br 0.777 0.842 0.763
Br 0.970 0.091 0.885
Br 0.023 0.550 0.785
Br 0.196 0.780 0.851
Br 0.751 0.071 0.569
Br 0.865 0.297 0.680
Br 0.352 0.368 0.277
Br 0.454 0.254 0.047
Br 0.648 0.283 0.377
Br 0.539 0.383 0.604
Br 0.276 0.575 0.074
Br 0.117 0.336 0.988
Br 0.381 0.464 0.831
Br 0.592 0.168 0.823
Br 0.798 0.189 0.104
Br 0.008 0.468 0.216
Br 0.032 0.881 0.094
Br 0.208 0.142 0.218
Br 0.749 0.401 0.906
Br 0.887 0.643 0.006
Br 0.343 0.695 0.612
Br 0.462 0.601 0.384
Br 0.655 0.611 0.713
Br 0.552 0.715 0.940
Br 0.257 0.908 0.412
Br 0.136 0.694 0.302
Br 0.409 0.811 0.164
Br 0.624 0.512 0.163
Br 0.794 0.512 0.447
Br 0.000 0.781 0.553
Br 0.015 0.214 0.447
Br 0.194 0.465 0.504
Br 0.771 0.751 0.234
Br 0.881 0.981 0.336
Br 0.325 0.022 0.950
Br 0.447 0.933 0.719
Br 0.673 0.951 0.031
Br 0.555 0.047 0.264
Br 0.226 0.232 0.754
Br 0.123 0.012 0.641
Br 0.396 0.136 0.491
Br 0.610 0.837 0.494
K has 6 Br at 3.08–3.36 Å; Y has 6 Br at 2.66–2.86 Å; Ag has 4 or 5 Br at 2.68–3.21 Å; Au has 2 Br at 2.40–2.42 Å.
Volume 33.28 Å³/atom. Energy +0.9 meV/atom.
By those neighbours, no two K share an anion; the Y polyhedra share edges with one another and form chains; no two Ag share an anion; no two Au share an anion. All the bonds between cations and anions together form sheets.

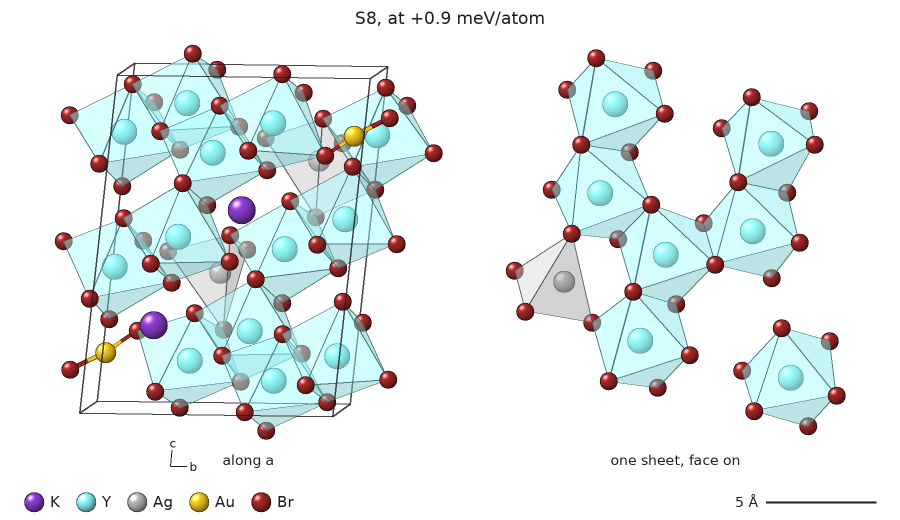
S8, at +0.9 meV/atom, seen along a (left) and as one sheet, face on (right), with its conventional cell outlined. Polyhedra are drawn round Y and Ag, and the bonds of K are left out.

S9, with 60 atoms in the cell that was calculated:
P1; a 10.857, b 12.174, c 15.891, α 82.5, β 84.1, γ 75.6
K 0.083 0.078 0.048
K 0.939 0.210 0.280
Y 0.233 0.349 0.140
Y 0.788 0.309 0.523
Y 0.370 0.257 0.896
Y 0.645 0.399 0.765
Y 0.222 0.680 0.474
Y 0.788 0.640 0.859
Y 0.361 0.594 0.232
Y 0.639 0.724 0.097
Y 0.215 0.021 0.797
Y 0.780 0.959 0.189
Y 0.363 0.923 0.562
Y 0.640 0.061 0.432
Ag 0.055 0.447 0.380
Ag 0.942 0.513 0.595
Au 0.996 0.830 0.824
Au 0.011 0.674 0.679
Br 0.776 0.866 0.793
Br 0.981 0.099 0.867
Br 0.037 0.532 0.800
Br 0.215 0.793 0.860
Br 0.759 0.085 0.574
Br 0.887 0.313 0.680
Br 0.347 0.369 0.285
Br 0.467 0.267 0.048
Br 0.664 0.288 0.382
Br 0.551 0.393 0.609
Br 0.260 0.572 0.084
Br 0.132 0.338 0.984
Br 0.397 0.476 0.833
Br 0.618 0.182 0.825
Br 0.800 0.173 0.127
Br 0.999 0.449 0.216
Br 0.010 0.854 0.125
Br 0.219 0.134 0.200
Br 0.760 0.416 0.908
Br 0.879 0.640 0.015
Br 0.340 0.699 0.617
Br 0.457 0.599 0.388
Br 0.679 0.619 0.710
Br 0.547 0.713 0.941
Br 0.249 0.902 0.418
Br 0.121 0.676 0.319
Br 0.388 0.808 0.163
Br 0.608 0.509 0.164
Br 0.803 0.530 0.462
Br 0.978 0.788 0.544
Br 0.032 0.232 0.457
Br 0.188 0.463 0.525
Br 0.734 0.742 0.248
Br 0.876 0.966 0.349
Br 0.353 0.030 0.937
Br 0.457 0.931 0.716
Br 0.655 0.947 0.047
Br 0.545 0.054 0.280
Br 0.255 0.242 0.750
Br 0.124 0.012 0.641
Br 0.393 0.141 0.501
Br 0.613 0.844 0.496
K has 6 Br at 3.09–3.36 Å; Y has 6 Br at 2.66–2.87 Å; Ag has 3 or 5 Br at 2.68–3.06 Å; Au has 2 Br at 2.41–2.42 Å.
Volume 33.53 Å³/atom. Energy +0.9 meV/atom.
By those neighbours, the K polyhedra share edges with one another and form isolated groups; the Y polyhedra share edges with one another and form chains; the Ag polyhedra share edges with one another and form isolated groups; no two Au share an anion. All the bonds between cations and anions together form sheets.

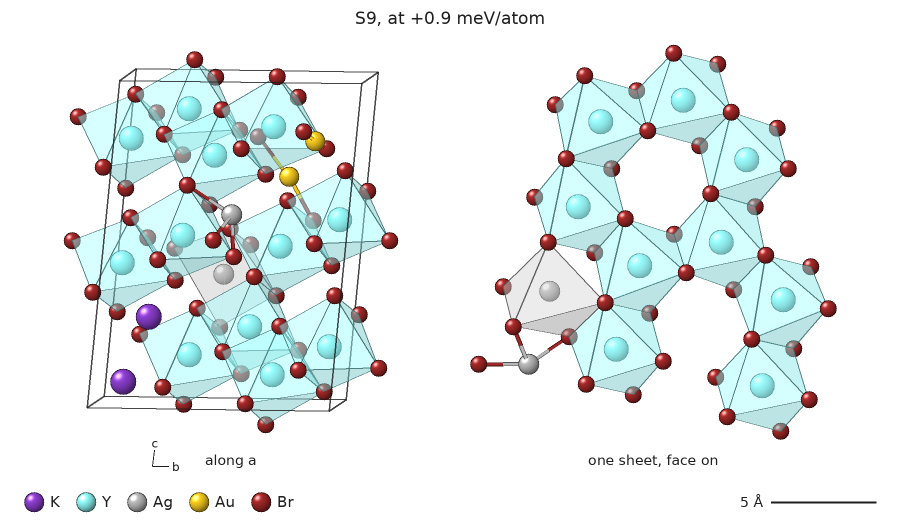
S9, at +0.9 meV/atom, seen along a (left) and as one sheet, face on (right), with its conventional cell outlined. Polyhedra are drawn round Y and Ag where four to nine neighbours enclose it, and the bonds of K are left out.

S10, with 60 atoms in the cell that was calculated:
P1; a 10.965, b 12.261, c 15.694, α 82.1, β 83.6, γ 75.1
K 0.902 0.918 0.920
K 0.889 0.253 0.256
Y 0.220 0.357 0.130
Y 0.784 0.298 0.527
Y 0.370 0.256 0.895
Y 0.647 0.391 0.766
Y 0.213 0.684 0.476
Y 0.779 0.638 0.846
Y 0.364 0.590 0.233
Y 0.642 0.720 0.095
Y 0.228 0.015 0.807
Y 0.781 0.965 0.185
Y 0.354 0.923 0.566
Y 0.631 0.062 0.431
Ag 0.060 0.087 0.057
Ag 0.093 0.404 0.361
Au 0.998 0.501 0.514
Au 0.987 0.661 0.650
Br 0.796 0.842 0.768
Br 0.009 0.135 0.888
Br 0.022 0.529 0.779
Br 0.194 0.811 0.867
Br 0.754 0.077 0.573
Br 0.883 0.301 0.681
Br 0.339 0.363 0.283
Br 0.458 0.263 0.054
Br 0.643 0.291 0.388
Br 0.548 0.381 0.612
Br 0.266 0.573 0.082
Br 0.132 0.360 0.972
Br 0.400 0.472 0.834
Br 0.623 0.174 0.833
Br 0.792 0.174 0.103
Br 0.992 0.469 0.208
Br 0.018 0.876 0.113
Br 0.175 0.145 0.181
Br 0.756 0.416 0.910
Br 0.878 0.650 0.003
Br 0.326 0.702 0.620
Br 0.452 0.598 0.391
Br 0.661 0.611 0.705
Br 0.546 0.716 0.940
Br 0.247 0.902 0.418
Br 0.125 0.671 0.317
Br 0.396 0.802 0.168
Br 0.615 0.505 0.167
Br 0.787 0.527 0.469
Br 0.963 0.793 0.521
Br 0.015 0.220 0.438
Br 0.222 0.453 0.535
Br 0.750 0.745 0.242
Br 0.871 0.991 0.340
Br 0.351 0.035 0.951
Br 0.461 0.928 0.716
Br 0.647 0.947 0.047
Br 0.544 0.057 0.273
Br 0.274 0.235 0.746
Br 0.124 0.020 0.650
Br 0.384 0.139 0.498
Br 0.603 0.846 0.492
K has 6 Br at 3.10–3.43 Å; Y has 6 Br at 2.66–2.88 Å; Ag has 3 or 4 Br at 2.70–2.90 Å; Au has 2 Br at 2.40–2.42 Å.
Volume 33.54 Å³/atom. Energy +0.9 meV/atom.
By those neighbours, no two K share an anion; the Y polyhedra share edges with one another and form chains; no two Ag share an anion; no two Au share an anion. All the bonds between cations and anions together form sheets.

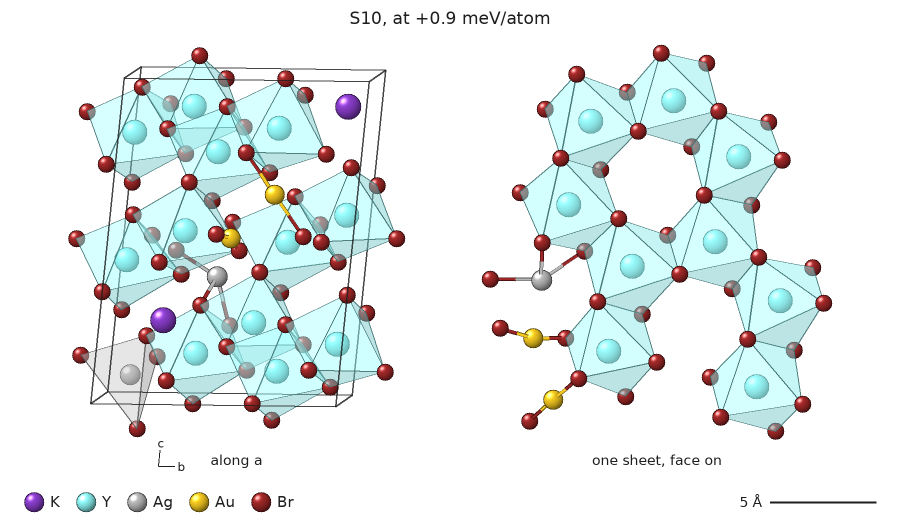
S10, at +0.9 meV/atom, seen along a (left) and as one sheet, face on (right), with its conventional cell outlined. Polyhedra are drawn round Y and Ag where four to nine neighbours enclose it, and the bonds of K are left out.

S11, with 60 atoms in the cell that was calculated:
P1; a 10.807, b 12.136, c 16.032, α 83.2, β 85.0, γ 76.0
K 0.999 0.832 0.695
K 0.014 0.161 0.018
Y 0.230 0.356 0.134
Y 0.792 0.312 0.519
Y 0.366 0.273 0.891
Y 0.649 0.402 0.757
Y 0.212 0.686 0.465
Y 0.786 0.638 0.862
Y 0.366 0.594 0.233
Y 0.636 0.730 0.096
Y 0.227 0.021 0.797
Y 0.776 0.975 0.184
Y 0.376 0.922 0.560
Y 0.652 0.059 0.428
Ag 0.956 0.171 0.257
Ag 0.970 0.876 0.933
Au 0.012 0.345 0.335
Au 0.998 0.496 0.482
Br 0.779 0.867 0.837
Br 0.974 0.096 0.843
Br 0.016 0.576 0.783
Br 0.203 0.805 0.849
Br 0.772 0.083 0.570
Br 0.887 0.328 0.670
Br 0.346 0.368 0.279
Br 0.462 0.273 0.047
Br 0.675 0.282 0.376
Br 0.553 0.386 0.603
Br 0.256 0.579 0.086
Br 0.133 0.377 0.974
Br 0.401 0.485 0.824
Br 0.610 0.187 0.822
Br 0.775 0.203 0.146
Br 0.983 0.460 0.202
Br 0.004 0.903 0.094
Br 0.192 0.140 0.179
Br 0.766 0.407 0.903
Br 0.877 0.639 0.021
Br 0.321 0.709 0.614
Br 0.456 0.601 0.388
Br 0.662 0.628 0.717
Br 0.541 0.703 0.948
Br 0.256 0.906 0.417
Br 0.126 0.682 0.307
Br 0.392 0.811 0.170
Br 0.615 0.515 0.169
Br 0.778 0.534 0.447
Br 0.970 0.764 0.519
Br 0.036 0.201 0.453
Br 0.216 0.457 0.522
Br 0.759 0.751 0.238
Br 0.890 0.976 0.338
Br 0.323 0.053 0.946
Br 0.466 0.937 0.715
Br 0.640 0.959 0.049
Br 0.544 0.047 0.280
Br 0.247 0.250 0.751
Br 0.141 0.032 0.634
Br 0.409 0.139 0.498
Br 0.622 0.843 0.493
K has 6 Br at 3.09–3.63 Å; Y has 6 Br at 2.66–2.87 Å; Ag has 3 or 4 Br at 2.69–2.89 Å; Au has 2 Br at 2.40–2.42 Å.
Volume 33.70 Å³/atom. Energy +1.0 meV/atom.
By those neighbours, no two K share an anion; the Y polyhedra share edges with one another and form chains; no two Ag share an anion; no two Au share an anion. All the bonds between cations and anions together form sheets.

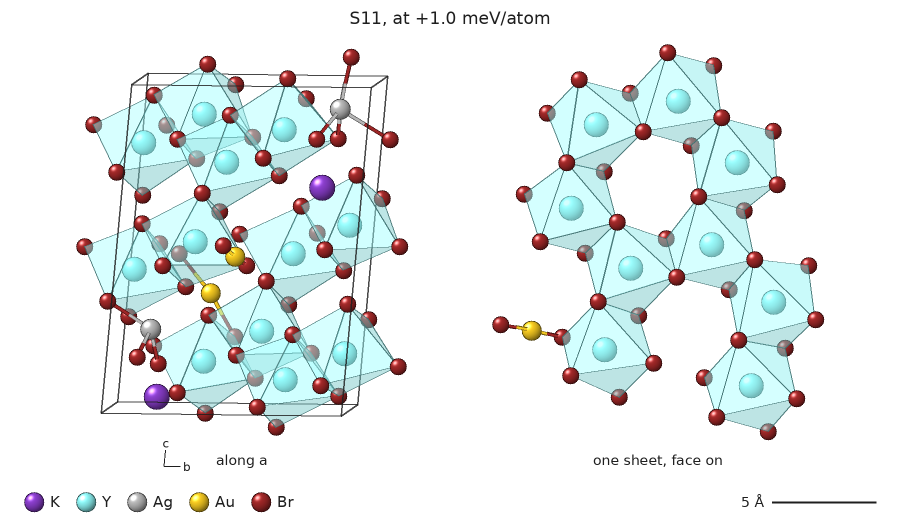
S11, at +1.0 meV/atom, seen along a (left) and as one sheet, face on (right), with its conventional cell outlined. Polyhedra are drawn round Y, and the bonds of K are left out.

S12, with 60 atoms in the cell that was calculated:
P1; a 10.935, b 12.151, c 15.715, α 81.7, β 83.7, γ 75.7
K 0.921 0.057 0.112
K 0.092 0.252 0.234
Y 0.216 0.870 0.646
Y 0.774 0.810 0.020
Y 0.342 0.766 0.408
Y 0.621 0.899 0.266
Y 0.219 0.198 0.965
Y 0.773 0.129 0.372
Y 0.371 0.107 0.730
Y 0.651 0.251 0.603
Y 0.210 0.518 0.320
Y 0.796 0.497 0.687
Y 0.360 0.436 0.070
Y 0.639 0.566 0.931
Ag 0.942 0.722 0.775
Ag 0.048 0.943 0.894
Au 0.881 0.474 0.345
Au 0.114 0.539 0.666
Br 0.789 0.348 0.281
Br 0.967 0.616 0.393
Br 0.003 0.030 0.301
Br 0.202 0.307 0.390
Br 0.746 0.587 0.078
Br 0.861 0.810 0.183
Br 0.345 0.884 0.786
Br 0.448 0.779 0.558
Br 0.655 0.792 0.877
Br 0.536 0.896 0.107
Br 0.251 0.088 0.587
Br 0.110 0.842 0.501
Br 0.374 0.983 0.334
Br 0.587 0.684 0.331
Br 0.807 0.719 0.644
Br 0.984 0.949 0.730
Br 0.029 0.408 0.603
Br 0.222 0.649 0.735
Br 0.723 0.913 0.419
Br 0.883 0.156 0.516
Br 0.348 0.204 0.111
Br 0.460 0.113 0.887
Br 0.649 0.125 0.223
Br 0.545 0.238 0.452
Br 0.254 0.421 0.921
Br 0.131 0.203 0.805
Br 0.404 0.327 0.673
Br 0.620 0.031 0.665
Br 0.793 0.026 0.953
Br 0.992 0.289 0.046
Br 0.009 0.720 0.942
Br 0.191 0.976 0.011
Br 0.776 0.267 0.742
Br 0.881 0.485 0.852
Br 0.329 0.542 0.462
Br 0.446 0.443 0.228
Br 0.675 0.474 0.544
Br 0.554 0.560 0.774
Br 0.230 0.746 0.263
Br 0.121 0.515 0.157
Br 0.391 0.650 0.000
Br 0.607 0.351 0.002
K has 6 Br at 3.07–3.32 Å; Y has 6 Br at 2.66–2.87 Å; Ag has 4 or 5 Br at 2.68–3.16 Å; Au has 2 Br at 2.41 Å.
Volume 33.27 Å³/atom. Energy +1.2 meV/atom.
By those neighbours, the K polyhedra share edges with one another and form isolated groups; the Y polyhedra share edges with one another and form chains; the Ag polyhedra share edges with one another and form isolated groups; no two Au share an anion. All the bonds between cations and anions together form sheets.

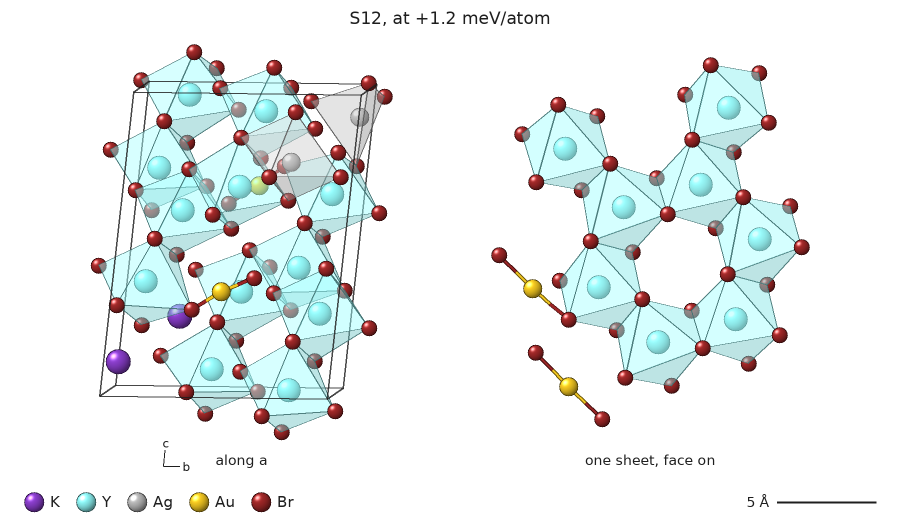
S12, at +1.2 meV/atom, seen along a (left) and as one sheet, face on (right), with its conventional cell outlined. Polyhedra are drawn round Y and Ag, and the bonds of K are left out.

S13, with 60 atoms in the cell that was calculated:
P1; a 10.852, b 12.277, c 15.795, α 82.7, β 84.0, γ 75.3
K 0.119 0.049 0.061
K 0.109 0.392 0.393
Y 0.215 0.355 0.133
Y 0.769 0.305 0.517
Y 0.366 0.264 0.889
Y 0.643 0.406 0.760
Y 0.212 0.686 0.476
Y 0.784 0.650 0.856
Y 0.348 0.605 0.225
Y 0.631 0.740 0.094
Y 0.207 0.032 0.794
Y 0.781 0.965 0.191
Y 0.347 0.933 0.557
Y 0.626 0.068 0.425
Ag 0.940 0.229 0.267
Ag 0.921 0.531 0.595
Au 0.988 0.843 0.825
Au 0.005 0.684 0.682
Br 0.767 0.877 0.795
Br 0.983 0.109 0.878
Br 0.038 0.544 0.805
Br 0.207 0.807 0.860
Br 0.719 0.094 0.578
Br 0.880 0.313 0.671
Br 0.356 0.375 0.267
Br 0.455 0.268 0.046
Br 0.645 0.291 0.375
Br 0.540 0.407 0.606
Br 0.241 0.577 0.080
Br 0.124 0.329 0.979
Br 0.395 0.482 0.831
Br 0.617 0.191 0.820
Br 0.828 0.175 0.141
Br 0.980 0.442 0.211
Br 0.005 0.847 0.127
Br 0.205 0.148 0.216
Br 0.757 0.427 0.903
Br 0.871 0.650 0.014
Br 0.331 0.712 0.616
Br 0.444 0.604 0.384
Br 0.681 0.625 0.704
Br 0.541 0.724 0.936
Br 0.235 0.904 0.413
Br 0.112 0.663 0.324
Br 0.374 0.819 0.158
Br 0.597 0.526 0.157
Br 0.813 0.514 0.455
Br 0.967 0.797 0.547
Br 0.989 0.188 0.436
Br 0.184 0.479 0.554
Br 0.720 0.754 0.248
Br 0.865 0.965 0.353
Br 0.362 0.036 0.926
Br 0.448 0.943 0.708
Br 0.657 0.958 0.045
Br 0.539 0.064 0.269
Br 0.248 0.251 0.745
Br 0.110 0.023 0.640
Br 0.370 0.148 0.488
Br 0.595 0.853 0.488
K has 6 Br at 3.06–3.53 Å; Y has 6 Br at 2.65–2.86 Å; Ag has 4 Br at 2.67–3.02 Å; Au has 2 Br at 2.41–2.42 Å.
Volume 33.55 Å³/atom. Energy +1.2 meV/atom.
By those neighbours, no two K share an anion; the Y polyhedra share edges with one another and form chains; no two Ag share an anion; no two Au share an anion. All the bonds between cations and anions together form sheets.

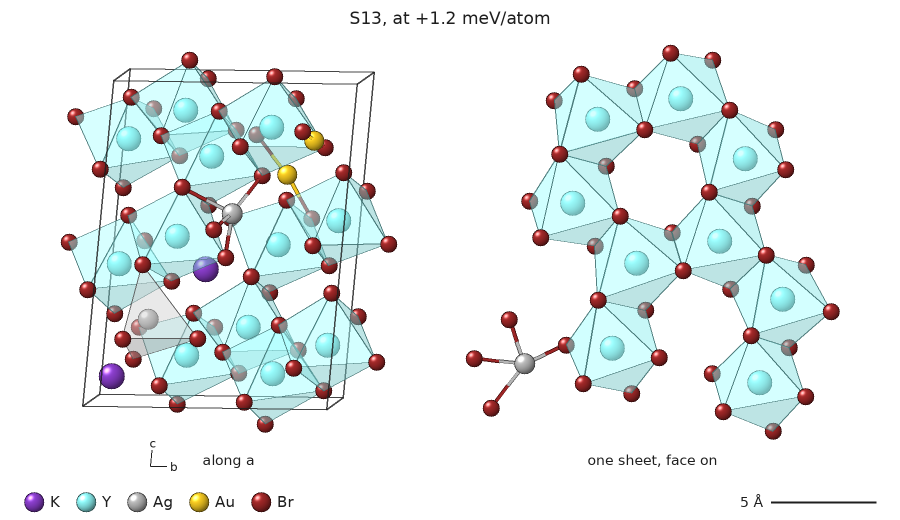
S13, at +1.2 meV/atom, seen along a (left) and as one sheet, face on (right), with its conventional cell outlined. Polyhedra are drawn round Y and Ag where four to nine neighbours enclose it, and the bonds of K are left out.

S14, with 60 atoms in the cell that was calculated:
P1; a 10.863, b 12.152, c 15.903, α 82.9, β 84.7, γ 75.7
K 0.994 0.828 0.958
K 0.982 0.170 0.288
Y 0.227 0.351 0.129
Y 0.794 0.310 0.526
Y 0.373 0.259 0.893
Y 0.644 0.396 0.761
Y 0.216 0.689 0.481
Y 0.776 0.639 0.855
Y 0.359 0.595 0.236
Y 0.639 0.721 0.098
Y 0.231 0.015 0.803
Y 0.783 0.968 0.189
Y 0.358 0.938 0.564
Y 0.636 0.071 0.428
Ag 0.051 0.106 0.055
Ag 0.081 0.434 0.360
Au 0.000 0.513 0.523
Au 0.996 0.667 0.666
Br 0.807 0.848 0.807
Br 0.004 0.092 0.895
Br 0.024 0.538 0.794
Br 0.238 0.793 0.840
Br 0.763 0.088 0.569
Br 0.885 0.310 0.682
Br 0.340 0.367 0.282
Br 0.467 0.284 0.046
Br 0.686 0.288 0.375
Br 0.553 0.389 0.603
Br 0.239 0.583 0.092
Br 0.132 0.351 0.974
Br 0.396 0.476 0.825
Br 0.618 0.179 0.823
Br 0.808 0.184 0.132
Br 0.990 0.424 0.210
Br 0.034 0.888 0.141
Br 0.224 0.126 0.164
Br 0.756 0.411 0.906
Br 0.871 0.616 0.019
Br 0.344 0.712 0.616
Br 0.451 0.603 0.392
Br 0.662 0.620 0.710
Br 0.541 0.712 0.946
Br 0.243 0.910 0.419
Br 0.118 0.665 0.326
Br 0.394 0.808 0.171
Br 0.603 0.508 0.169
Br 0.789 0.543 0.474
Br 0.973 0.799 0.540
Br 0.040 0.243 0.458
Br 0.225 0.463 0.549
Br 0.755 0.743 0.241
Br 0.869 0.959 0.353
Br 0.363 0.034 0.943
Br 0.469 0.953 0.709
Br 0.682 0.939 0.041
Br 0.546 0.062 0.272
Br 0.249 0.244 0.753
Br 0.126 0.024 0.647
Br 0.390 0.154 0.494
Br 0.603 0.856 0.491
K has 6 Br at 3.08–3.53 Å; Y has 6 Br at 2.66–2.86 Å; Ag has 4 Br at 2.67–2.93 Å; Au has 2 Br at 2.40–2.42 Å.
Volume 33.57 Å³/atom. Energy +1.4 meV/atom.
By those neighbours, no two K share an anion; the Y polyhedra share edges with one another and form chains; no two Ag share an anion; no two Au share an anion. All the bonds between cations and anions together form sheets.

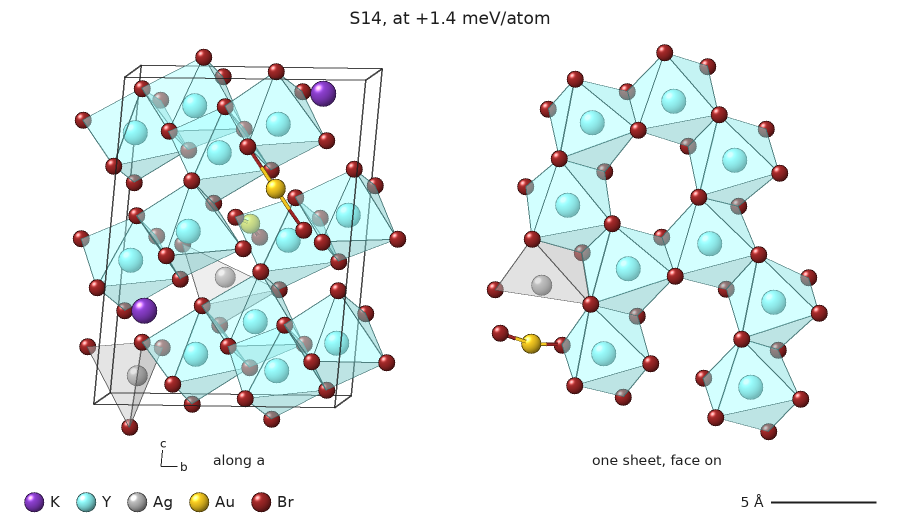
S14, at +1.4 meV/atom, seen along a (left) and as one sheet, face on (right), with its conventional cell outlined. Polyhedra are drawn round Y and Ag, and the bonds of K are left out.

S15, with 60 atoms in the cell that was calculated:
P1; a 10.867, b 12.217, c 15.768, α 83.5, β 83.6, γ 76.8
K 0.981 0.530 0.359
K 0.137 0.275 0.588
Y 0.198 0.354 0.138
Y 0.747 0.323 0.517
Y 0.372 0.249 0.910
Y 0.631 0.399 0.766
Y 0.223 0.709 0.461
Y 0.792 0.641 0.845
Y 0.356 0.604 0.219
Y 0.648 0.731 0.087
Y 0.217 0.007 0.815
Y 0.796 0.977 0.173
Y 0.376 0.924 0.569
Y 0.642 0.067 0.417
Ag 0.043 0.109 0.047
Ag 0.938 0.217 0.265
Au 0.002 0.825 0.821
Au 0.006 0.672 0.659
Br 0.786 0.867 0.784
Br 0.985 0.104 0.882
Br 0.033 0.531 0.779
Br 0.216 0.782 0.863
Br 0.751 0.091 0.562
Br 0.858 0.303 0.674
Br 0.298 0.394 0.284
Br 0.448 0.269 0.066
Br 0.639 0.295 0.370
Br 0.518 0.377 0.620
Br 0.234 0.574 0.081
Br 0.123 0.339 0.975
Br 0.390 0.469 0.846
Br 0.616 0.181 0.836
Br 0.802 0.199 0.128
Br 0.950 0.435 0.189
Br 0.028 0.891 0.100
Br 0.179 0.134 0.187
Br 0.760 0.421 0.903
Br 0.885 0.649 0.001
Br 0.343 0.706 0.609
Br 0.454 0.619 0.372
Br 0.660 0.617 0.710
Br 0.553 0.720 0.932
Br 0.257 0.929 0.421
Br 0.129 0.725 0.300
Br 0.399 0.814 0.153
Br 0.601 0.519 0.150
Br 0.745 0.541 0.486
Br 0.978 0.803 0.532
Br 0.985 0.259 0.428
Br 0.181 0.500 0.503
Br 0.763 0.753 0.232
Br 0.884 0.991 0.335
Br 0.340 0.029 0.957
Br 0.460 0.933 0.726
Br 0.670 0.953 0.035
Br 0.552 0.048 0.264
Br 0.266 0.226 0.761
Br 0.133 0.012 0.651
Br 0.401 0.142 0.502
Br 0.616 0.853 0.489
K has 6 Br at 3.03–3.60 Å; Y has 6 Br at 2.66–2.88 Å; Ag has 5 Br at 2.74–3.17 Å; Au has 2 Br at 2.41 Å.
Volume 33.62 Å³/atom. Energy +1.4 meV/atom.
By those neighbours, the K polyhedra share edges with one another and form isolated groups; the Y polyhedra share edges with one another and form chains; the Ag polyhedra share edges with one another and form isolated groups; no two Au share an anion. All the bonds between cations and anions together form a three-dimensional network.

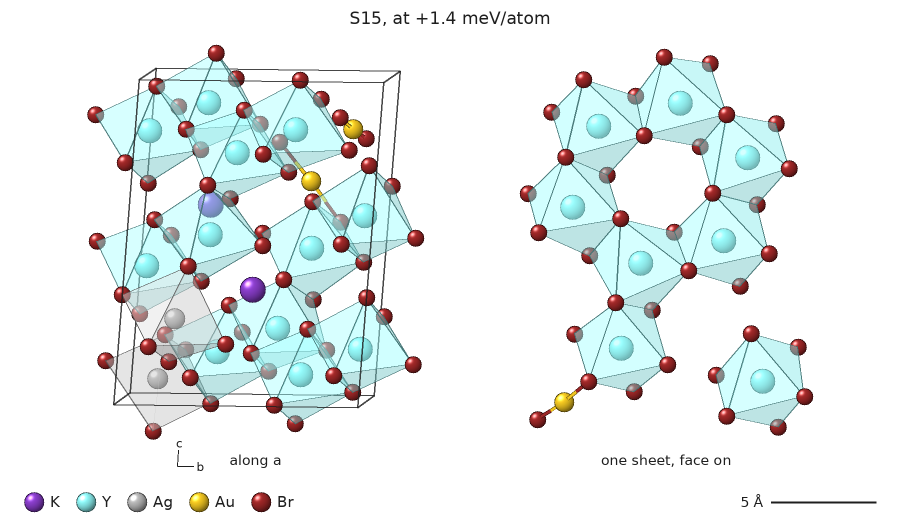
S15, at +1.4 meV/atom, seen along a (left) and as one sheet, face on (right), with its conventional cell outlined. Polyhedra are drawn round Y and Ag, and the bonds of K are left out.

S16, with 60 atoms in the cell that was calculated:
P1; a 9.812, b 12.562, c 17.685, α 93.1, β 104.5, γ 105.7
K 0.199 0.979 0.702
K 0.207 0.639 0.367
Y 0.192 0.655 0.867
Y 0.795 0.688 0.498
Y 0.371 0.750 0.105
Y 0.649 0.603 0.246
Y 0.202 0.323 0.534
Y 0.784 0.352 0.154
Y 0.335 0.417 0.774
Y 0.623 0.274 0.915
Y 0.225 0.000 0.197
Y 0.768 0.024 0.833
Y 0.367 0.090 0.437
Y 0.639 0.934 0.584
Ag 0.963 0.130 0.082
Ag 0.020 0.889 0.954
Au 0.854 0.521 0.641
Au 0.002 0.319 0.336
Br 0.779 0.139 0.171
Br 0.952 0.902 0.093
Br 0.086 0.425 0.238
Br 0.245 0.212 0.173
Br 0.788 0.910 0.474
Br 0.910 0.700 0.366
Br 0.326 0.631 0.749
Br 0.474 0.728 0.976
Br 0.628 0.713 0.601
Br 0.525 0.609 0.372
Br 0.186 0.434 0.887
Br 0.087 0.661 0.001
Br 0.372 0.534 0.138
Br 0.649 0.818 0.212
Br 0.749 0.810 0.851
Br 0.896 0.575 0.780
Br 0.035 0.119 0.940
Br 0.198 0.872 0.860
Br 0.806 0.581 0.140
Br 0.900 0.356 0.022
Br 0.366 0.308 0.425
Br 0.468 0.390 0.656
Br 0.654 0.387 0.273
Br 0.510 0.289 0.043
Br 0.212 0.099 0.548
Br 0.071 0.316 0.659
Br 0.331 0.205 0.820
Br 0.610 0.486 0.885
Br 0.780 0.463 0.502
Br 0.918 0.218 0.435
Br 0.068 0.758 0.592
Br 0.213 0.534 0.520
Br 0.747 0.239 0.796
Br 0.897 0.027 0.705
Br 0.374 0.968 0.086
Br 0.497 0.072 0.317
Br 0.605 0.052 0.936
Br 0.505 0.937 0.705
Br 0.232 0.776 0.222
Br 0.099 0.002 0.323
Br 0.360 0.874 0.476
Br 0.638 0.150 0.553
K has 6 Br at 3.08–3.23 Å; Y has 6 Br at 2.64–2.89 Å; Ag has 4 or 5 Br at 2.68–3.22 Å (uncounted ones from 3.24); Au has 2 Br at 2.40–2.41 Å.
Volume 33.57 Å³/atom. Energy +1.5 meV/atom.
By those neighbours, no two K share an anion; the Y polyhedra share edges with one another and form chains; the Ag polyhedra share edges with one another and form isolated groups; no two Au share an anion. All the bonds between cations and anions together form a three-dimensional network.

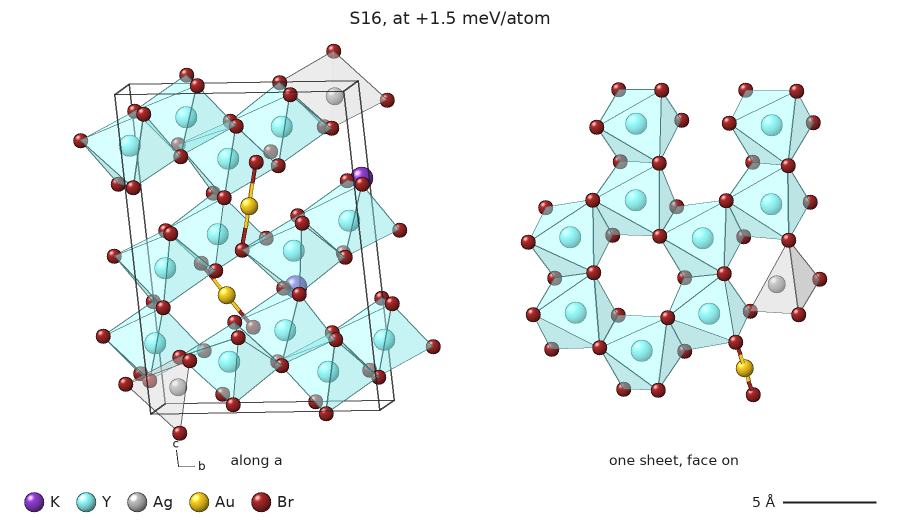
S16, at +1.5 meV/atom, seen along a (left) and as one sheet, face on (right), with its conventional cell outlined. Polyhedra are drawn round Y and Ag, and the bonds of K are left out.

S17, with 60 atoms in the cell that was calculated:
P1; a 10.927, b 12.197, c 15.663, α 81.8, β 83.7, γ 75.5
K 0.916 0.746 0.771
K 0.089 0.246 0.230
Y 0.230 0.868 0.641
Y 0.784 0.804 0.033
Y 0.343 0.757 0.404
Y 0.622 0.895 0.269
Y 0.219 0.189 0.967
Y 0.774 0.125 0.360
Y 0.382 0.098 0.732
Y 0.660 0.236 0.596
Y 0.210 0.508 0.320
Y 0.793 0.484 0.681
Y 0.361 0.430 0.068
Y 0.642 0.563 0.932
Ag 0.054 0.940 0.895
Ag 0.950 0.053 0.105
Au 0.881 0.467 0.344
Au 0.122 0.526 0.657
Br 0.788 0.345 0.275
Br 0.970 0.603 0.397
Br 0.997 0.021 0.273
Br 0.205 0.296 0.386
Br 0.757 0.579 0.078
Br 0.864 0.798 0.196
Br 0.356 0.875 0.785
Br 0.455 0.767 0.553
Br 0.657 0.793 0.889
Br 0.539 0.887 0.109
Br 0.276 0.081 0.582
Br 0.114 0.846 0.497
Br 0.372 0.975 0.334
Br 0.589 0.678 0.330
Br 0.798 0.697 0.615
Br 0.007 0.971 0.727
Br 0.033 0.390 0.604
Br 0.216 0.648 0.725
Br 0.727 0.912 0.418
Br 0.890 0.147 0.504
Br 0.347 0.200 0.112
Br 0.464 0.106 0.891
Br 0.647 0.118 0.216
Br 0.548 0.227 0.447
Br 0.247 0.415 0.922
Br 0.140 0.195 0.804
Br 0.414 0.315 0.670
Br 0.631 0.018 0.666
Br 0.809 0.025 0.982
Br 0.982 0.270 0.043
Br 0.022 0.723 0.958
Br 0.195 0.968 0.018
Br 0.774 0.257 0.739
Br 0.882 0.487 0.845
Br 0.328 0.535 0.462
Br 0.447 0.437 0.227
Br 0.675 0.458 0.539
Br 0.556 0.556 0.774
Br 0.229 0.736 0.261
Br 0.121 0.506 0.156
Br 0.394 0.645 0.001
Br 0.609 0.349 0.000
K has 6 Br at 3.08–3.30 Å; Y has 6 Br at 2.66–2.85 Å; Ag has 4 Br at 2.69–2.88 Å; Au has 2 Br at 2.40–2.42 Å.
Volume 33.24 Å³/atom. Energy +1.6 meV/atom.
By those neighbours, no two K share an anion; the Y polyhedra share edges with one another and form chains; the Ag polyhedra share edges with one another and form isolated groups; no two Au share an anion. All the bonds between cations and anions together form sheets.

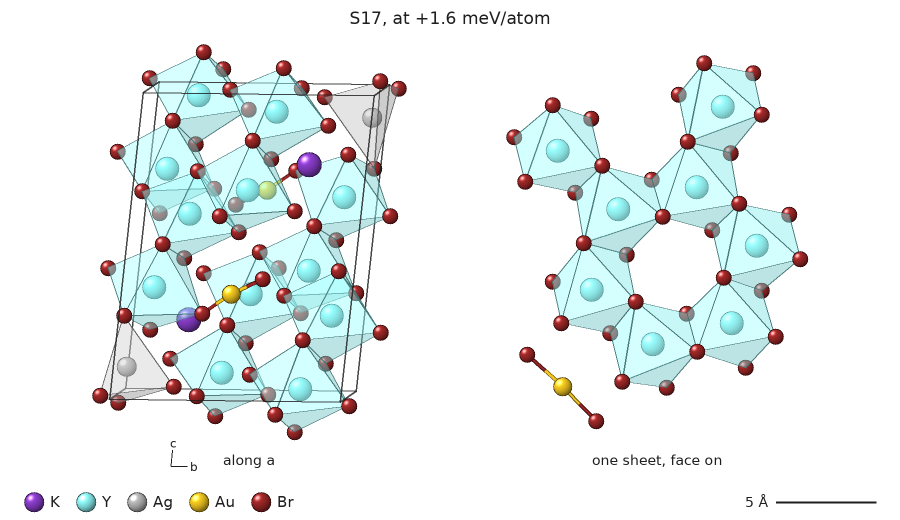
S17, at +1.6 meV/atom, seen along a (left) and as one sheet, face on (right), with its conventional cell outlined. Polyhedra are drawn round Y and Ag, and the bonds of K are left out.

S25, with 60 atoms in the cell that was calculated:
P1; a 9.823, b 12.645, c 17.499, α 93.1, β 102.6, γ 105.9
K 0.196 0.970 0.704
K 0.195 0.646 0.373
Y 0.192 0.649 0.863
Y 0.767 0.686 0.485
Y 0.358 0.744 0.098
Y 0.630 0.599 0.235
Y 0.200 0.322 0.535
Y 0.775 0.353 0.146
Y 0.357 0.420 0.775
Y 0.638 0.270 0.908
Y 0.202 0.987 0.191
Y 0.785 0.025 0.826
Y 0.355 0.090 0.432
Y 0.631 0.937 0.576
Ag 0.016 0.901 0.950
Ag 0.997 0.542 0.619
Au 0.987 0.165 0.168
Au 0.993 0.332 0.337
Br 0.739 0.134 0.177
Br 0.941 0.896 0.089
Br 0.068 0.443 0.237
Br 0.238 0.205 0.161
Br 0.762 0.907 0.456
Br 0.889 0.695 0.351
Br 0.353 0.634 0.750
Br 0.474 0.726 0.972
Br 0.610 0.716 0.594
Br 0.501 0.607 0.363
Br 0.209 0.434 0.890
Br 0.082 0.653 0.998
Br 0.358 0.529 0.132
Br 0.630 0.812 0.205
Br 0.762 0.811 0.840
Br 0.933 0.567 0.757
Br 0.050 0.117 0.922
Br 0.207 0.867 0.862
Br 0.785 0.575 0.125
Br 0.904 0.348 0.020
Br 0.348 0.305 0.417
Br 0.471 0.393 0.645
Br 0.635 0.384 0.264
Br 0.510 0.284 0.036
Br 0.199 0.100 0.548
Br 0.083 0.322 0.667
Br 0.354 0.205 0.811
Br 0.633 0.483 0.877
Br 0.749 0.472 0.502
Br 0.918 0.227 0.438
Br 0.041 0.765 0.576
Br 0.197 0.534 0.527
Br 0.768 0.241 0.789
Br 0.894 0.027 0.686
Br 0.364 0.963 0.082
Br 0.475 0.068 0.307
Br 0.620 0.051 0.932
Br 0.511 0.945 0.705
Br 0.217 0.770 0.219
Br 0.086 0.998 0.324
Br 0.349 0.877 0.476
Br 0.622 0.151 0.544
K has 6 Br at 3.11–3.26 Å; Y has 6 Br at 2.68–2.92 Å; Ag has 4 Br at 2.65–2.89 Å; Au has 2 Br at 2.40–2.41 Å.
Volume 33.74 Å³/atom. Energy +2.2 meV/atom.
By those neighbours, no two K share an anion; the Y polyhedra share edges with one another and form chains; no two Ag share an anion; no two Au share an anion. All the bonds between cations and anions together form a three-dimensional network.

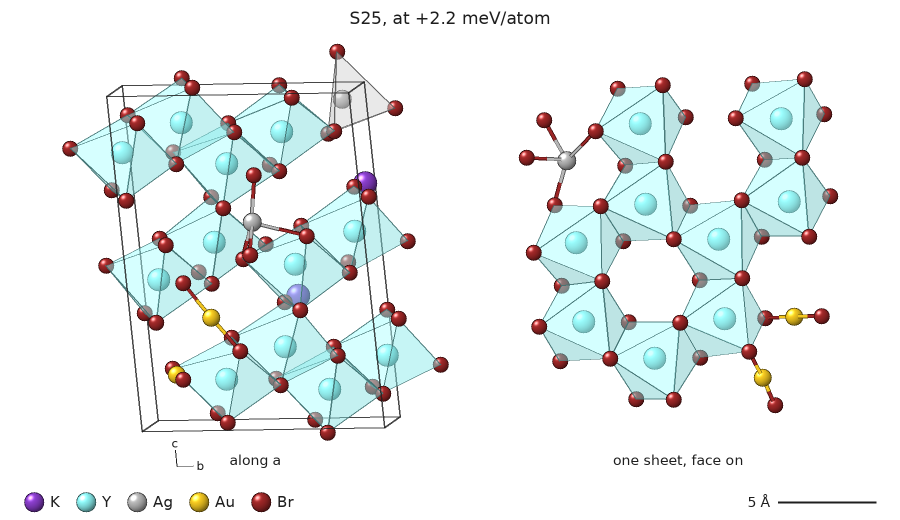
S25, at +2.2 meV/atom, seen along a (left) and as one sheet, face on (right), with its conventional cell outlined. Polyhedra are drawn round Y and Ag where four to nine neighbours enclose it, and the bonds of K are left out.

The lowest state's formation energy from the elements is -1.875 eV per atom. It lies at +31.1 meV/atom against the lowest mixture of the competing phases that were tried.
